# Growing a film: the amorphous limit and substrates: BaTi12Zn4, polymorph F1

BaTi12Zn4 is treated as an alloy, with no charges.

Five copies of S1, of 102 atoms each, were melted in the learned potential at 3200 K, which is superheated and no melting point, and held there for 8 ps. Each liquid was relaxed as it stood, and also cooled from 2400 to 640 K at 55 K/ps and then relaxed.

To melt it, the crystal was expanded and heated in steps. The slowest element's mean square displacement in each step, as the median of the five, and then in each held liquid over its second half:
```
1200 K  0.60 Å²
1600 K  0.36 Å²
2000 K  0.59 Å²
2500 K  1.93 Å²
3200 K  13.98 Å²
in the liquids: 28.9 8.5 25.8 23.4 13.2 Å²
```

Energies in meV/atom at 0 K. Strongest Bragg peak (S1 has 1.00; above 0.5 not counted as a glass).
```
melt  quench   E - E(S1)  V/V(S1)  Bragg peak
   1  at once     +163.1     0.98        0.21
   2  at once     +167.2     0.97        0.28
   3  at once     +166.6     0.97        0.38
   4  at once     +160.5     0.97        0.28
   5  at once     +161.4     0.99        0.21
   1  cooled      +139.8     0.97        0.25
   2  cooled      +149.3     0.97        0.36
   3  cooled      +132.0     0.98        0.36
   4  cooled      +145.2     0.97        0.55  crystallised, left out
   5  cooled      +138.5     0.97        0.22
at once: 5 glasses, lowest +160.5, mean +163.8, standard deviation 3.0
cooled: 4 glasses, lowest +132.0, mean +139.9, standard deviation 7.1
```

The samples are small and were cooled in picoseconds, so a real amorphous film would lie lower, and the limit is an upper bound. The standard deviation is between melts, and leaves out the error of the potential. Only lattices were compared, with nothing calculated of the interface or of reactions at it. Matches in large cells often arise by chance.

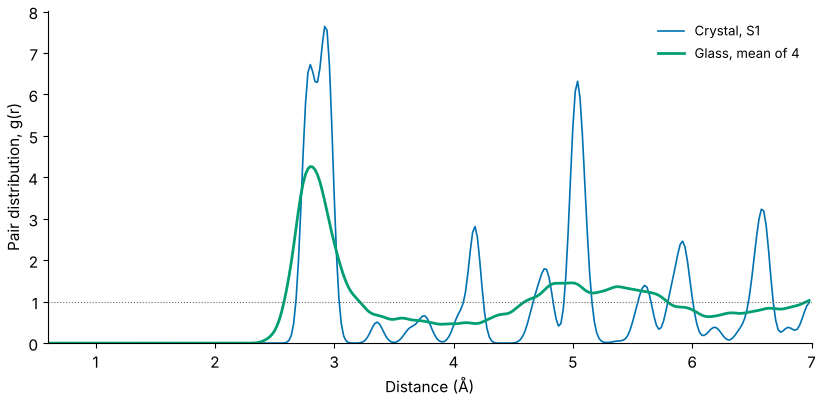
The pair distribution of all atoms in S1 and in the cooled glasses, broadened by 0.05 Å.

Each close polymorph's matches follow. Planes are indexed in the conventional cell on the first line, and a positive strain stretches the film.

```
F1: I4mm, a b c 4.203 4.203 72.743, angles 90.0 90.0 90.0, from DFT, at this ordering's positions with shared sites taken as one
substrate  face        film plane  cells, film:substrate  area (Å²)  film's strains (%)
MgO        (0 0 1)     (0 0 1)                       1:2       17.5  -0.39 -0.39
InP        (0 0 1)     (0 0 1)                       1:1       17.3  -0.97 -0.97
substrates that match: 2 of 29
```

```
F2: Amm2, a b c 4.202 4.202 73.269, angles 90.0 90.0 90.0, from DFT, at this ordering's positions with shared sites taken as one
substrate  face        film plane  cells, film:substrate  area (Å²)  film's strains (%)
MgO        (0 0 1)     (0 0 1)                       1:2       17.5  -0.36 -0.37
InP        (0 0 1)     (0 0 1)                       1:1       17.3  -0.94 -0.95
substrates that match: 2 of 29
```

```
F3: I4mm, a b c 4.191 4.191 73.673, angles 90.0 90.0 90.0, from DFT, at this ordering's positions with shared sites taken as one
substrate  face        film plane  cells, film:substrate  area (Å²)  film's strains (%)
MgO        (0 0 1)     (0 0 1)                       1:2       17.5  -0.11 -0.11
InP        (0 0 1)     (0 0 1)                       1:1       17.3  -0.69 -0.69
substrates that match: 2 of 29
```

Those substrates' conventional cells, in Å, as relaxed in r²SCAN+rVV10:
```
MgO      Fm-3m     4.187 4.187 4.187
InP      F-43m     5.887 5.887 5.887
```
